# Raman spectrum: Ba2Ge3Br16, polymorph S1

The nominal charges in Ba2Ge3Br16 are Ba +2, Ge +4 and Br -1.

## The Raman tensors

A vibration scatters light if it changes the polarisability. The modes are from r²SCAN+rVV10. Third-order perturbation theory in r²SCAN, in our DFT code, gives how a shift of each atom changes the cell's polarisability. It also gives an estimate of its own error.

It returned these slopes of the polarisability in Å², for a shift of each atom along each axis, and 0.311 Å² as its estimate of any one's error. They were then made to sum to zero over the atoms, and averaged over the symmetry.

| Atom | Shift | xx | yy | zz | yz | xz | xy |
| --- | --- | --- | --- | --- | --- | --- | --- |
| Ge1 | x | 0.2505 | -0.1217 | -0.8896 | 0.1562 | 3.6110 | -0.4477 |
| Ge1 | y | -1.5167 | 0.1874 | -1.0006 | -1.2985 | -0.2170 | -0.1609 |
| Ge1 | z | 13.4743 | -3.6146 | 7.6139 | -0.3178 | 1.8334 | -0.1427 |
| Ge2 | x | -0.2538 | 0.0489 | 0.8403 | 0.1685 | -3.5353 | -0.4434 |
| Ge2 | y | -1.2055 | 0.2735 | -0.6482 | 2.4102 | -1.5637 | 0.1888 |
| Ge2 | z | -14.8138 | 3.7170 | -9.0294 | -0.4258 | -1.9089 | -0.1021 |
| Ge3 | x | 0.0332 | 0.0010 | 0.0827 | -0.1839 | 1.6845 | 0.0702 |
| Ge3 | y | 0.1641 | -0.0271 | 0.2482 | -2.5449 | 1.3710 | 0.1111 |
| Ge3 | z | 4.3272 | -2.9220 | 1.5424 | 0.0320 | 0.0023 | 0.0803 |
| Ge4 | x | 0.2421 | -0.1370 | -0.9108 | -0.0810 | 3.6071 | 0.4624 |
| Ge4 | y | 1.5488 | -0.1883 | 1.0321 | -1.2917 | 0.7143 | -0.1451 |
| Ge4 | z | 13.4713 | -3.6217 | 7.5782 | 0.3667 | 1.7987 | 0.1179 |
| Ge5 | x | -0.1011 | 0.0580 | 0.9785 | -0.0023 | -3.6202 | 0.4525 |
| Ge5 | y | 1.1304 | -0.2575 | 0.7316 | 2.5305 | -0.9787 | 0.1834 |
| Ge5 | z | -14.8965 | 3.5886 | -9.2281 | 0.4219 | -1.8363 | 0.2708 |
| Ge6 | x | 0.0464 | -0.0107 | -0.0238 | 0.3699 | 1.6519 | -0.0532 |
| Ge6 | y | -0.0770 | 0.0115 | -0.2512 | -2.5554 | 1.2282 | -0.1648 |
| Ge6 | z | 4.3612 | -2.9417 | 1.5337 | -0.0069 | 0.0684 | -0.1834 |
| Br1 | x | 0.1405 | 1.9933 | 1.9573 | 0.5323 | 8.1897 | 2.9702 |
| Br1 | y | 5.7152 | -2.0167 | 4.1820 | -2.4011 | -0.4182 | 0.8185 |
| Br1 | z | 8.1843 | -0.7403 | 3.3748 | 2.6265 | -0.4837 | -0.2138 |
| Br2 | x | 0.9544 | -0.3160 | 1.6553 | 0.0728 | 1.5668 | 1.2539 |
| Br2 | y | -0.2033 | -0.9022 | -1.0543 | -0.0464 | -0.1213 | -0.5021 |
| Br2 | z | 3.5862 | -1.6595 | 0.5675 | -0.3026 | 1.8588 | 0.5440 |
| Br3 | x | 0.9350 | -0.3241 | 1.7770 | -0.0389 | 1.5664 | -1.2441 |
| Br3 | y | 0.1634 | 0.8549 | 1.1059 | -0.0530 | 0.1901 | -0.5036 |
| Br3 | z | 3.6585 | -1.6663 | 0.4877 | 0.3902 | 1.9474 | -0.5529 |
| Br4 | x | 0.1551 | 1.9953 | 1.9847 | -0.5098 | 8.1504 | -2.9571 |
| Br4 | y | -5.7142 | 1.9990 | -4.1995 | -2.3843 | 0.4563 | 0.7980 |
| Br4 | z | 8.1377 | -0.7426 | 3.3908 | -2.6309 | -0.4282 | 0.2793 |
| Br5 | x | -24.0230 | -3.8229 | -17.0470 | -3.8380 | -12.9165 | -2.9934 |
| Br5 | y | -3.9696 | 0.0705 | -2.2452 | -2.9367 | -3.4603 | -3.3161 |
| Br5 | z | -17.2524 | -2.7961 | -18.9684 | -2.2676 | -14.8152 | -3.1354 |
| Br6 | x | 21.8239 | 3.9656 | 15.8951 | 3.5392 | -7.7695 | -1.3792 |
| Br6 | y | -2.6595 | 0.8937 | -1.7721 | -2.4096 | 3.2652 | 3.4465 |
| Br6 | z | -16.0737 | -2.5472 | -18.7825 | -2.5829 | 11.1292 | 2.3722 |
| Br7 | x | 0.5438 | 0.2708 | 0.6718 | -0.0686 | 5.7629 | 2.3796 |
| Br7 | y | 5.9625 | 12.6310 | 11.1467 | 4.0504 | 0.8471 | 0.0255 |
| Br7 | z | 5.9361 | 6.1721 | 13.9963 | 4.4207 | 0.7807 | -0.2454 |
| Br8 | x | -0.0101 | -0.1551 | 0.1620 | -0.1780 | 6.0285 | -3.9025 |
| Br8 | y | -7.3021 | -13.8134 | -12.0402 | 6.9957 | -0.9303 | 0.2827 |
| Br8 | z | 7.1768 | 6.4536 | 14.6799 | -7.4705 | 0.4438 | -0.5054 |
| Br9 | x | 24.3139 | 3.3745 | 16.5919 | -3.8764 | 12.8474 | -2.8689 |
| Br9 | y | -3.6386 | 0.4319 | -1.6611 | 2.5390 | -3.2409 | 3.3112 |
| Br9 | z | 17.7280 | 2.3349 | 18.8807 | -1.9668 | 14.6906 | -3.0634 |
| Br10 | x | -22.3144 | -3.3904 | -15.7648 | 3.4214 | 8.4137 | -1.5417 |
| Br10 | y | -2.8033 | 0.5893 | -2.0836 | 1.9199 | 3.4122 | -3.2814 |
| Br10 | z | 17.0784 | 1.7468 | 18.8318 | -2.7472 | -11.5477 | 2.3669 |
| Br11 | x | 0.6144 | 1.3016 | -0.0264 | -0.4533 | -5.7350 | -4.4758 |
| Br11 | y | -9.1192 | -13.6479 | -12.0373 | -7.0694 | -0.9167 | 0.3312 |
| Br11 | z | -6.3256 | -5.5802 | -14.3726 | -6.9536 | -0.2861 | -0.8068 |
| Br12 | x | -1.2527 | -1.3830 | -0.9439 | -0.6505 | -5.2843 | 2.9321 |
| Br12 | y | 7.7045 | 12.3427 | 11.0272 | -3.6309 | 1.4302 | -0.6361 |
| Br12 | z | -4.6673 | -5.2970 | -13.4128 | 3.8134 | -1.3382 | -0.6584 |
| Br13 | x | -13.7984 | -2.6033 | -8.5710 | 0.1125 | -5.4835 | -0.1050 |
| Br13 | y | 0.0906 | -0.3081 | -0.2258 | -4.0651 | 0.0956 | -3.2754 |
| Br13 | z | -6.6277 | -3.7460 | -12.3450 | -0.4648 | -6.2213 | 0.2090 |
| Br14 | x | 13.5428 | 2.5656 | 8.5096 | -0.2158 | -5.1838 | 0.3483 |
| Br14 | y | 0.2705 | 0.4603 | 0.6103 | -4.1038 | -0.2977 | 3.1658 |
| Br14 | z | -6.3906 | -3.7593 | -12.2754 | 0.7325 | 5.8439 | -0.0938 |
| Br15 | x | -0.4463 | -1.2733 | -0.0038 | 0.2512 | 3.9312 | 3.8683 |
| Br15 | y | 4.9315 | 12.6892 | 8.5370 | 5.0293 | -0.1636 | -0.7541 |
| Br15 | z | 3.4100 | 4.8488 | 11.7281 | 5.5580 | 0.0088 | 0.2405 |
| Br16 | x | 0.6140 | 1.1832 | -0.0545 | 0.5736 | 4.0440 | -3.8213 |
| Br16 | y | -4.8236 | -12.4666 | -8.3829 | 4.7905 | -0.0725 | 0.6905 |
| Br16 | z | 3.4473 | 4.7924 | 12.0158 | -5.1434 | 0.2406 | 0.4444 |
| Br17 | x | -0.2324 | -2.0919 | -1.8515 | 0.6449 | -8.4390 | 2.9959 |
| Br17 | y | 5.7360 | -1.9195 | 4.2271 | 2.4933 | -0.3326 | -1.0044 |
| Br17 | z | -7.5631 | -0.0980 | -3.3389 | 2.6734 | 0.8242 | -0.1752 |
| Br18 | x | -0.1426 | -1.9689 | -2.1440 | -0.4324 | -8.3467 | -3.0742 |
| Br18 | y | -5.7400 | 1.9164 | -4.1950 | 2.3278 | 0.6255 | -0.5980 |
| Br18 | z | -7.3131 | -0.2086 | -3.3131 | -2.6961 | 0.2282 | 0.3512 |
| Br19 | x | -0.9352 | 0.2862 | -1.7239 | -0.0453 | -1.5596 | -1.2579 |
| Br19 | y | 0.1662 | 0.9241 | 1.1162 | 0.0275 | 0.1567 | 0.4888 |
| Br19 | z | -3.1119 | 1.1248 | -0.5230 | 0.3727 | -1.9270 | -0.4868 |
| Br20 | x | -0.9175 | 0.2778 | -1.7360 | 0.0199 | -1.6589 | 1.2473 |
| Br20 | y | -0.1738 | -0.9205 | -1.1185 | 0.0235 | -0.2437 | 0.5067 |
| Br20 | z | -3.1604 | 1.1244 | -0.5835 | -0.3741 | -1.9400 | 0.5361 |
| Br21 | x | -23.9530 | -3.7793 | -16.9158 | 3.8396 | -12.8571 | 3.0160 |
| Br21 | y | 3.9321 | -0.0221 | 2.2472 | -2.9336 | 3.4011 | -3.3015 |
| Br21 | z | -17.2363 | -2.7839 | -18.9307 | 2.2808 | -14.7733 | 3.1358 |
| Br22 | x | 21.7515 | 3.9504 | 15.8106 | -3.4320 | -7.7202 | 1.3038 |
| Br22 | y | 2.6605 | -0.9655 | 1.7342 | -2.4195 | -3.3092 | 3.4709 |
| Br22 | z | -16.0111 | -2.5449 | -18.7533 | 2.4478 | 11.0906 | -2.2872 |
| Br23 | x | 0.0260 | -0.2006 | -0.3426 | -0.0367 | 6.0444 | 3.9268 |
| Br23 | y | 7.3404 | 13.8569 | 12.1263 | 7.0317 | 0.8705 | 0.2742 |
| Br23 | z | 7.1908 | 6.4806 | 14.7513 | 7.5225 | -0.0427 | 0.4595 |
| Br24 | x | 0.5415 | 0.3594 | 1.2741 | -0.2049 | 5.7990 | -2.3625 |
| Br24 | y | -5.9712 | -12.6314 | -11.1920 | 4.0312 | -0.9765 | 0.0429 |
| Br24 | z | 6.0125 | 6.1977 | 14.1158 | -4.4089 | 1.3547 | 0.1760 |
| Br25 | x | 24.3213 | 3.3902 | 16.7585 | 3.9412 | 13.4057 | 3.2701 |
| Br25 | y | 4.1736 | 0.2389 | 2.5914 | 2.5236 | 3.6586 | 3.2389 |
| Br25 | z | 17.8360 | 2.2959 | 18.8375 | 2.5786 | 15.0265 | 3.2456 |
| Br26 | x | -21.9363 | -3.5472 | -15.3433 | -3.5780 | 7.5027 | 1.2036 |
| Br26 | y | 2.4215 | -1.2567 | 1.3262 | 2.1410 | -3.2998 | -3.6093 |
| Br26 | z | 16.5553 | 1.9607 | 18.5209 | 2.3151 | -10.6952 | -2.2765 |
| Br27 | x | 0.1862 | 0.8312 | -0.9088 | -0.7796 | -5.2765 | -3.0428 |
| Br27 | y | -7.8004 | -12.2121 | -11.3110 | -3.6408 | -0.7466 | 0.5928 |
| Br27 | z | -4.7090 | -5.0774 | -13.4725 | -4.0565 | -0.6284 | -0.3679 |
| Br28 | x | -0.6615 | -0.9971 | 0.0951 | -0.3631 | -5.8749 | 4.5568 |
| Br28 | y | 9.2416 | 13.4627 | 12.1661 | -6.8713 | 0.8998 | -0.9244 |
| Br28 | z | -6.3666 | -5.3181 | -14.3774 | 6.9794 | -0.2837 | 0.0138 |
| Br29 | x | -13.8166 | -2.5935 | -8.5401 | -0.2433 | -5.4468 | -0.4644 |
| Br29 | y | -0.6348 | -0.3359 | -0.8367 | -4.0556 | -0.7726 | -3.2649 |
| Br29 | z | -6.6968 | -3.7424 | -12.2848 | -0.4385 | -6.1779 | -0.3700 |
| Br30 | x | 13.5807 | 2.6014 | 8.5068 | 0.1680 | -5.2039 | 0.1839 |
| Br30 | y | 0.1791 | 0.1276 | 0.3841 | -4.0413 | -0.3431 | 3.1683 |
| Br30 | z | -6.4032 | -3.7487 | -12.2125 | 0.0882 | 5.9242 | -0.0533 |
| Br31 | x | -0.3350 | -0.8896 | 0.2945 | 0.8380 | 4.0755 | 3.8440 |
| Br31 | y | 4.8248 | 12.3782 | 8.4985 | 4.8450 | 0.1500 | -0.3908 |
| Br31 | z | 3.3876 | 4.8186 | 12.1060 | 5.2660 | 0.1413 | 0.7438 |
| Br32 | x | 0.5580 | 1.0025 | -0.1814 | 0.5455 | 4.0115 | -3.8745 |
| Br32 | y | -4.9274 | -12.5299 | -8.5790 | 5.0176 | -0.4020 | 0.6974 |
| Br32 | z | 3.4123 | 4.8508 | 11.8330 | -5.5951 | 0.1968 | 0.3247 |
| Ba1 | x | 0.3462 | -1.4530 | -0.3723 | 1.7026 | -0.5464 | 0.4546 |
| Ba1 | y | -2.7071 | 0.1214 | -2.4916 | -0.8022 | -0.4489 | -1.1640 |
| Ba1 | z | 6.1166 | 2.2770 | 6.1565 | -1.0731 | 1.2624 | 0.2195 |
| Ba2 | x | -0.3672 | 1.5555 | 0.5518 | 1.7508 | 0.6822 | 0.4757 |
| Ba2 | y | -2.8846 | -0.0786 | -2.7898 | 0.7845 | -0.4229 | 1.1926 |
| Ba2 | z | -7.4789 | -0.9822 | -6.2221 | -1.0591 | -1.4200 | 0.2149 |
| Ba3 | x | 0.3181 | -1.4674 | -0.4729 | -1.7030 | -0.5900 | -0.4595 |
| Ba3 | y | 2.7164 | -0.1257 | 2.4642 | -0.8493 | 0.3743 | -1.0979 |
| Ba3 | z | 6.0803 | 2.3125 | 6.1781 | 1.0787 | 1.4279 | -0.3166 |
| Ba4 | x | -0.3422 | 1.5132 | 0.3705 | -1.7332 | 0.4715 | -0.4469 |
| Ba4 | y | 2.7981 | 0.1645 | 2.6130 | 0.8926 | 0.5322 | 1.0680 |
| Ba4 | z | -7.4709 | -0.9581 | -6.2948 | 1.0173 | -1.3696 | -0.3092 |

Summing over the atoms with a mode's eigenvector, over the roots of the masses, gives its Raman tensor, in Å²/√amu. A degenerate mode has one for each partner.

| cm⁻¹ | Symmetry | xx | yy | zz | yz | xz | xy |
| --- | --- | --- | --- | --- | --- | --- | --- |
| 11.5 | A | 0.018 | 0.008 | 0.025 | -0.153 | -0.039 | -0.019 |
| 14.2 | A | -0.042 | -0.004 | -0.042 | 0.283 | 0.063 | 0.035 |
| 18.1 | A | -0.328 | -0.018 | -0.335 | -0.146 | 0.056 | -0.009 |
| 20.6 | A | 0.155 | -0.008 | 0.140 | -0.093 | 0.023 | -0.008 |
| 24.6 | A | -0.038 | 0.001 | -0.039 | 0.105 | -0.012 | 0.011 |
| 25.2 | A | -0.058 | 0.053 | -0.011 | 0.009 | -0.390 | -0.011 |
| 26.4 | A | 0.113 | -0.106 | -0.010 | -0.005 | 0.344 | 0.016 |
| 26.9 | A | 0.058 | 0.021 | 0.016 | 0.035 | -0.045 | -0.022 |
| 27.1 | A | 0.013 | -0.003 | 0.013 | -0.023 | -0.021 | 0.017 |
| 27.7 | A | -0.162 | 0.113 | 0.011 | 0.025 | 0.183 | -0.023 |
| 28.7 | A | 0.071 | -0.022 | 0.017 | -0.079 | 0.069 | 0.010 |
| 29.7 | A | 0.021 | -0.024 | 0.086 | -0.060 | 0.178 | -0.016 |
| 31.2 | A | -0.235 | 0.106 | -0.121 | 0.001 | -0.053 | 0.073 |
| 31.3 | A | -0.616 | 0.182 | -0.363 | 0.040 | -0.329 | -0.014 |
| 31.7 | A | -0.132 | 0.113 | -0.068 | -0.013 | -0.139 | -0.020 |
| 32.5 | A | 0.070 | 0.026 | 0.038 | -0.043 | 0.061 | 0.001 |
| 33.1 | A | -0.099 | 0.126 | 0.078 | -0.076 | 0.014 | -0.097 |
| 33.9 | A | 0.025 | -0.047 | -0.027 | -0.020 | 0.017 | -0.080 |
| 34.2 | A | 0.095 | -0.066 | -0.018 | -0.041 | -0.042 | -0.067 |
| 35.9 | A | -0.250 | -0.160 | -0.331 | -0.069 | -0.349 | -0.016 |
| 36.3 | A | -0.043 | -0.063 | -0.081 | 0.082 | -0.081 | -0.003 |
| 37.2 | A | 0.061 | 0.125 | 0.106 | -0.035 | 0.232 | 0.042 |
| 37.5 | A | 0.118 | 0.026 | 0.132 | -0.096 | 0.012 | 0.056 |
| 38.0 | A | -0.293 | -0.062 | -0.271 | -0.062 | -0.195 | 0.014 |
| 38.6 | A | -0.167 | -0.050 | -0.139 | 0.084 | -0.048 | 0.087 |
| 39.0 | A | 0.113 | 0.080 | 0.095 | -0.063 | 0.116 | -0.016 |
| 39.6 | A | -0.029 | 0.005 | -0.019 | -0.051 | 0.062 | -0.056 |
| 41.5 | A | 0.001 | -0.036 | -0.031 | -0.029 | -0.017 | 0.006 |
| 42.0 | A | 0.009 | -0.036 | -0.020 | 0.001 | -0.062 | 0.046 |
| 42.9 | A | 0.014 | 0.029 | 0.019 | 0.037 | 0.081 | -0.100 |
| 44.2 | A | -0.032 | -0.009 | -0.045 | -0.026 | -0.070 | 0.031 |
| 45.8 | A | 0.072 | -0.028 | -0.052 | 0.028 | 0.031 | -0.013 |
| 48.3 | A | 0.061 | -0.003 | 0.038 | -0.027 | -0.134 | 0.017 |
| 48.9 | A | 0.118 | 0.033 | 0.062 | 0.031 | 0.119 | 0.119 |
| 51.4 | A | 0.002 | 0.005 | 0.020 | 0.017 | -0.078 | 0.003 |
| 53.5 | A | 1.732 | -0.167 | 1.106 | 0.053 | 0.956 | -0.009 |
| 55.8 | A | -0.067 | 0.009 | -0.043 | 0.102 | 0.047 | -0.151 |
| 56.3 | A | 0.010 | 0.005 | 0.012 | 0.115 | -0.043 | -0.188 |
| 57.6 | A | -0.229 | 0.030 | -0.122 | 0.186 | 0.043 | 0.049 |
| 61.3 | A | -0.027 | 0.001 | -0.013 | 0.391 | -0.022 | -0.045 |
| 62.6 | A | 0.048 | -0.003 | 0.006 | -0.007 | -0.019 | -0.017 |
| 65.4 | A | 0.692 | 0.220 | 0.367 | -0.010 | 0.830 | 0.016 |
| 69.1 | A | 0.547 | 0.194 | 0.689 | 0.148 | -0.099 | -0.078 |
| 69.3 | A | 0.113 | 0.048 | 0.202 | -0.555 | -0.066 | 0.283 |
| 72.2 | A | 0.028 | -0.025 | 0.003 | 0.021 | -0.291 | 0.020 |
| 72.8 | A | -0.057 | 0.068 | 0.102 | 0.007 | 0.724 | 0.005 |
| 74.6 | A | -0.013 | 0.012 | 0.011 | 0.043 | -0.001 | 0.025 |
| 74.8 | A | -0.098 | 0.064 | 0.097 | -0.080 | 0.717 | -0.041 |
| 77.5 | A | 0.289 | 0.002 | -0.065 | -0.038 | -0.209 | -0.049 |
| 78.9 | A | -0.538 | 0.318 | 0.301 | 0.034 | 0.701 | -0.007 |
| 79.1 | A | 0.216 | -0.143 | -0.143 | 0.034 | -0.220 | -0.008 |
| 79.7 | A | 0.129 | -0.064 | -0.027 | -0.171 | -0.162 | -0.175 |
| 79.7 | A | -0.051 | 0.015 | 0.080 | -0.425 | 0.105 | -0.438 |
| 81.3 | A | -0.102 | 0.009 | 0.003 | -0.110 | -0.015 | -0.163 |
| 82.5 | A | 0.022 | 0.004 | -0.073 | 0.069 | 0.050 | 0.715 |
| 83.2 | A | -0.031 | -0.003 | 0.085 | 0.001 | 0.001 | -0.025 |
| 83.6 | A | -0.213 | -0.062 | 0.514 | -0.015 | -0.104 | -0.212 |
| 84.3 | A | -0.431 | 0.063 | 0.472 | 0.081 | 0.007 | -0.477 |
| 85.6 | A | -0.291 | 0.364 | -0.725 | -0.161 | -0.082 | 1.130 |
| 86.0 | A | 0.286 | -0.489 | 1.042 | -0.051 | 0.142 | -0.220 |
| 86.6 | A | 0.135 | -0.113 | 0.277 | 0.074 | 0.076 | -0.098 |
| 87.6 | A | -0.361 | 0.405 | -1.441 | 0.012 | -0.234 | -0.067 |
| 89.7 | A | 0.130 | -0.205 | 0.868 | 0.014 | 0.153 | 0.390 |
| 89.9 | A | -0.029 | -0.001 | -0.014 | 0.210 | 0.010 | 0.099 |
| 91.3 | A | 0.208 | 0.169 | -0.216 | -0.010 | 0.096 | 0.180 |
| 93.8 | A | 0.421 | 0.566 | -1.449 | 0.025 | -0.051 | -1.043 |
| 98.9 | A | 0.617 | 0.204 | 1.197 | 0.045 | 0.651 | 0.017 |
| 99.5 | A | 0.089 | 0.030 | 0.219 | -0.303 | 0.117 | 0.372 |
| 104.4 | A | 0.000 | -0.001 | -0.013 | 0.075 | 0.004 | -0.034 |
| 105.3 | A | 0.111 | -0.117 | 0.040 | 0.059 | -0.429 | 0.008 |
| 106.6 | A | 0.019 | -0.031 | 0.026 | -1.410 | 0.020 | 0.002 |
| 107.1 | A | -0.046 | 0.013 | -0.003 | 0.789 | 0.494 | 0.078 |
| 107.2 | A | 0.127 | -0.033 | 0.104 | -0.294 | -1.472 | -0.021 |
| 108.4 | A | 0.285 | -0.134 | 0.205 | 0.832 | -1.381 | 0.030 |
| 108.8 | A | 0.091 | -0.087 | 0.136 | 0.229 | -3.399 | 0.032 |
| 109.2 | A | -0.133 | 0.061 | -0.084 | 1.306 | 1.329 | 0.070 |
| 109.6 | A | 0.332 | -0.039 | 0.161 | 0.201 | 0.044 | -0.012 |
| 109.9 | A | -0.012 | 0.022 | 0.009 | 0.269 | -0.132 | 0.164 |
| 110.8 | A | -0.084 | -0.470 | -0.169 | 0.087 | -0.327 | 0.479 |
| 111.0 | A | -0.605 | 0.660 | -0.108 | 0.095 | 0.232 | 0.098 |
| 111.2 | A | -0.742 | 0.816 | -0.122 | 0.011 | 0.223 | -0.202 |
| 111.7 | A | -0.694 | -0.053 | -0.337 | 0.019 | -0.028 | -0.389 |
| 112.1 | A | -0.122 | -0.076 | -0.087 | -0.066 | 0.005 | 0.502 |
| 112.9 | A | -0.130 | 0.000 | -0.039 | -0.027 | 0.061 | -0.092 |
| 113.1 | A | -0.346 | 0.107 | -0.101 | 0.005 | -0.002 | 0.073 |
| 114.0 | A | -0.009 | 0.016 | 0.006 | 0.015 | -0.003 | -0.108 |
| 117.2 | A | 0.052 | 0.387 | 0.417 | -0.050 | -0.433 | -0.178 |
| 118.5 | A | 0.101 | -0.060 | 0.019 | 0.071 | -0.012 | 0.145 |
| 119.0 | A | -0.484 | 0.764 | 0.570 | 0.001 | -0.567 | -0.060 |
| 119.2 | A | -0.060 | 0.118 | 0.105 | 0.163 | -0.087 | 0.248 |
| 119.8 | A | -0.603 | 0.865 | 0.448 | -0.016 | -0.435 | -0.067 |
| 125.4 | A | 0.146 | -0.149 | -0.021 | 0.007 | 0.049 | -0.003 |
| 126.0 | A | -0.004 | 0.007 | 0.014 | 0.003 | 0.005 | 0.001 |
| 128.7 | A | 0.052 | -0.155 | 0.223 | 0.002 | -0.904 | -0.014 |
| 132.0 | A | 0.009 | -0.002 | 0.002 | 0.284 | 0.009 | 0.298 |
| 132.8 | A | -1.501 | 0.610 | -0.577 | -0.004 | 0.278 | -0.001 |
| 133.3 | A | 0.332 | -0.134 | 0.119 | 0.003 | -0.055 | 0.005 |
| 135.7 | A | 0.046 | -0.025 | -0.001 | 0.009 | 0.001 | -0.012 |
| 138.6 | A | -0.014 | 0.009 | -0.009 | 0.031 | 0.012 | 0.247 |
| 220.2 | A | -0.619 | -0.329 | -0.653 | -1.041 | -0.185 | -0.171 |
| 220.7 | A | 5.877 | 2.632 | 6.216 | -0.091 | 0.570 | -0.028 |
| 221.6 | A | 0.092 | 0.046 | 0.108 | 1.009 | 0.010 | 0.175 |
| 222.0 | A | 6.545 | 3.274 | 7.278 | -0.002 | 0.665 | -0.012 |
| 225.5 | A | 0.375 | 0.356 | 0.508 | 0.036 | -0.030 | -0.011 |
| 225.7 | A | 2.759 | 2.501 | 3.838 | 0.001 | 0.013 | -0.002 |
| 306.4 | A | 0.225 | 0.032 | 0.244 | -0.077 | -0.299 | -0.001 |
| 308.0 | A | -0.003 | -0.032 | -0.021 | 0.391 | -0.031 | -0.240 |
| 309.1 | A | -1.258 | 0.921 | -0.478 | 0.293 | 3.359 | -0.018 |
| 310.2 | A | 0.086 | -0.052 | 0.036 | 0.516 | -0.248 | -0.296 |
| 311.2 | A | -0.008 | -0.016 | -0.021 | 1.112 | 0.318 | 0.099 |
| 311.9 | A | 0.266 | -0.133 | 0.146 | 1.868 | -0.823 | 0.145 |
| 314.7 | A | 0.072 | -0.004 | 0.069 | -0.057 | -0.475 | -0.068 |
| 315.5 | A | 0.012 | -0.067 | -0.004 | -0.088 | 0.153 | 0.034 |
| 316.1 | A | 0.453 | -0.250 | 0.177 | -0.107 | 0.630 | -0.038 |
| 319.5 | A | -0.085 | 0.284 | 0.082 | -0.077 | 0.143 | -0.039 |
| 320.1 | A | 0.491 | -0.197 | 0.133 | -0.031 | -0.205 | 0.034 |
| 320.3 | A | -0.230 | 0.192 | 0.022 | -0.038 | 0.136 | 0.109 |
| 321.3 | A | 0.734 | -0.735 | 0.056 | -0.003 | -0.231 | 0.030 |
| 321.7 | A | 0.079 | -0.074 | 0.020 | 0.063 | -0.033 | 0.045 |
| 326.7 | A | -0.162 | 0.072 | -0.070 | -0.132 | -0.053 | -0.460 |
| 328.2 | A | 0.001 | 0.002 | 0.003 | -0.135 | -0.004 | -0.446 |
| 329.8 | A | -2.911 | 1.335 | -1.224 | 0.028 | -0.966 | -0.048 |
| 332.9 | A | -4.109 | 1.450 | -1.913 | 0.004 | -1.796 | -0.002 |

## The lines of a powder

A powder sees only a tensor's mean a and its anisotropy γ, summed in squares over any partners. The activity, here for each primitive cell, is 45a² + 7γ², and the depolarisation ratio is 3γ²/(45a² + 4γ²), which is 0.75 unless the mode keeps the whole symmetry. For the strongest line, at 222 cm⁻¹ (A), a² = 32.4783 and γ² = 14.9646 Å⁴/amu, so 45a² + 7γ² = 1566.28. A line's area is the activity times (ν₀ − ν)⁴ (n + 1)/ν, where ν₀ is the laser's 18,797 cm⁻¹ and n is the mode's occupation, here 0.526 at 300 K. These modes include polar ones. Light that is sent straight back makes a wave along its own path, whose field mixes those modes and moves some of their scattering to other frequencies. So the waves were found for 300 directions, and each one's scattering was shared among the modes that it is made of, with a weight of 1/(1 + (Δ/15 cm⁻¹)⁴) for its distance Δ from each. That usually lowers a polar line's activity, and mixing can raise it. The depolarisation ratios are those of the plain tensors. For this line the activity that is seen becomes 1433.98. As the share of the light that is sent straight back, this line's is 460 × 10⁻⁹ per cm and steradian.

| cm⁻¹ | Symmetry | a² | γ² | Activity (Å⁴/amu) | Activity seen | Depolarisation | Area (strongest = 100) | Kinetic energy and motion |
| --- | --- | --- | --- | --- | --- | --- | --- | --- |
| 11.5 | A | 0.0003 | 0.0766 | 0.549 | 0.551 | 0.72 | 9.5 | Br 70%, Ba 20% |
| 14.2 | A | 0.0008 | 0.257 | 1.84 | 1.84 | 0.72 | 20.9 | Br 77%; shifts GeBr₄ groups |
| 18.1 | A | 0.0515 | 0.172 | 3.52 | 3.52 | 0.17 | 24.8 | Br 81%, Ge 16%; shifts GeBr₄ groups |
| 20.6 | A | 0.0092 | 0.0524 | 0.779 | 0.777 | 0.25 | 4.2 | Br 72%, Ba 17%; shifts GeBr₄ groups |
| 24.6 | A | 0.0006 | 0.0358 | 0.280 | 0.282 | 0.62 | 1.1 | Br 85%; shifts GeBr₄ groups |
| 25.2 | A | 0 | 0.466 | 3.26 | 3.32 | 0.75 | 12.3 | Br 95%; turns GeBr₄ groups |
| 26.4 | A | 0 | 0.391 | 2.74 | 2.68 | 0.75 | 9.0 | Br 89%; turns GeBr₄ groups |
| 26.9 | A | 0.0010 | 0.0128 | 0.135 | 0.135 | 0.40 | 0.4 | Br 93%; turns GeBr₄ groups |
| 27.1 | A | 0.0001 | 0.0039 | 0.0303 | 0.0307 | 0.64 | 0.1 | Br 86% |
| 27.7 | A | 0.0002 | 0.161 | 1.14 | 1.14 | 0.74 | 3.5 | Br 82% |
| 28.7 | A | 0.0005 | 0.0401 | 0.302 | 0.299 | 0.66 | 0.9 | Br 84% |
| 29.7 | A | 0.0008 | 0.115 | 0.841 | 0.842 | 0.70 | 2.3 | Br 79%; shifts GeBr₄ groups |
| 31.2 | A | 0.0070 | 0.115 | 1.12 | 1.10 | 0.45 | 2.7 | Br 90%; turns GeBr₄ groups |
| 31.3 | A | 0.0705 | 0.829 | 8.98 | 8.95 | 0.38 | 21.7 | Br 89% |
| 31.7 | A | 0.0009 | 0.108 | 0.794 | 0.821 | 0.69 | 1.9 | Br 90%; turns GeBr₄ groups |
| 32.5 | A | 0.0020 | 0.0183 | 0.217 | 0.217 | 0.34 | 0.5 | Br 83%; shifts GeBr₄ groups |
| 33.1 | A | 0.0012 | 0.0883 | 0.673 | 0.671 | 0.65 | 1.5 | Br 80%, Ge 18%; shifts GeBr₄ groups |
| 33.9 | A | 0.0003 | 0.0256 | 0.191 | 0.192 | 0.67 | 0.4 | Br 86%; shifts GeBr₄ groups |
| 34.2 | A | 0 | 0.0442 | 0.310 | 0.308 | 0.75 | 0.6 | Br 80%, Ge 18%; shifts GeBr₄ groups |
| 35.9 | A | 0.0610 | 0.402 | 5.56 | 5.56 | 0.28 | 10.3 | Br 90%; turns GeBr₄ groups |
| 36.3 | A | 0.0039 | 0.0409 | 0.463 | 0.458 | 0.36 | 0.8 | Br 95%; turns GeBr₄ groups |
| 37.2 | A | 0.0095 | 0.174 | 1.64 | 1.65 | 0.46 | 2.9 | Br 87% |
| 37.5 | A | 0.0085 | 0.0475 | 0.714 | 0.731 | 0.25 | 1.2 | Br 94%; turns GeBr₄ groups |
| 38.0 | A | 0.0437 | 0.175 | 3.19 | 3.16 | 0.20 | 5.3 | Br 92%; turns GeBr₄ groups |
| 38.6 | A | 0.0142 | 0.0618 | 1.07 | 1.06 | 0.21 | 1.7 | Br 92%; turns GeBr₄ groups |
| 39.0 | A | 0.0092 | 0.0540 | 0.792 | 0.797 | 0.26 | 1.3 | Br 90%; turns GeBr₄ groups |
| 39.6 | A | 0.0002 | 0.0296 | 0.216 | 0.216 | 0.70 | 0.3 | Br 85%; shifts GeBr₄ groups |
| 41.5 | A | 0.0005 | 0.0047 | 0.0545 | 0.0533 | 0.35 | 0.1 | Br 87%; shifts GeBr₄ groups |
| 42.0 | A | 0.0002 | 0.0192 | 0.145 | 0.146 | 0.66 | 0.2 | Br 97%; turns GeBr₄ groups |
| 42.9 | A | 0.0004 | 0.0542 | 0.398 | 0.401 | 0.69 | 0.5 | Br 85% |
| 44.2 | A | 0.0008 | 0.0204 | 0.180 | 0.179 | 0.51 | 0.2 | Br 97%; turns GeBr₄ groups |
| 45.8 | A | 0 | 0.0189 | 0.133 | 0.134 | 0.75 | 0.2 | Br 94%; turns GeBr₄ groups |
| 48.3 | A | 0.0010 | 0.0600 | 0.466 | 0.464 | 0.63 | 0.5 | Br 77% |
| 48.9 | A | 0.0050 | 0.0934 | 0.879 | 0.894 | 0.47 | 0.9 | Br 87% |
| 51.4 | A | 0.0001 | 0.0193 | 0.139 | 0.129 | 0.72 | 0.1 | Br 82% |
| 53.5 | A | 0.793 | 5.56 | 74.6 | 74.5 | 0.29 | 64.7 | Br 75%, Ba 22% |
| 55.8 | A | 0.0011 | 0.111 | 0.827 | 0.865 | 0.67 | 0.7 | Ba 50%, Br 48% |
| 56.3 | A | 0.0001 | 0.151 | 1.06 | 1.02 | 0.75 | 0.8 | Br 49%, Ba 49% |
| 57.6 | A | 0.0114 | 0.167 | 1.68 | 1.68 | 0.42 | 1.3 | Br 91%; turns GeBr₄ groups |
| 61.3 | A | 0.0002 | 0.467 | 3.28 | 3.28 | 0.75 | 2.2 | Br 67%, Ba 33% |
| 62.6 | A | 0.0003 | 0.0042 | 0.0428 | 0.0421 | 0.42 | 0.0 | Br 67%, Ba 31% |
| 65.4 | A | 0.182 | 2.24 | 23.9 | 23.8 | 0.39 | 14.2 | Ba 66%, Br 33% |
| 69.1 | A | 0.227 | 0.308 | 12.4 | 12.4 | 0.08 | 6.6 | Ba 72%, Br 28% |
| 69.3 | A | 0.0147 | 1.20 | 9.03 | 9.04 | 0.66 | 4.8 | Br 84%, Ba 15% |
| 72.2 | A | 0 | 0.259 | 1.81 | 1.86 | 0.75 | 0.9 | Br 73%, Ba 27% |
| 72.8 | A | 0.0014 | 1.59 | 11.2 | 11.2 | 0.74 | 5.5 | Br 99%; bends GeBr₄ groups |
| 74.6 | A | 0 | 0.0080 | 0.0567 | 0.0566 | 0.74 | 0.0 | Br 100%; bends GeBr₄ groups |
| 74.8 | A | 0.0004 | 1.60 | 11.2 | 11.1 | 0.75 | 5.1 | Br 96%; bends GeBr₄ groups |
| 77.5 | A | 0.0056 | 0.249 | 2.00 | 1.97 | 0.60 | 0.9 | Br 92% |
| 78.9 | A | 0.0007 | 2.20 | 15.4 | 16.1 | 0.75 | 6.8 | Br 89% |
| 79.1 | A | 0.0005 | 0.278 | 1.97 | 2.00 | 0.73 | 0.8 | Br 93% |
| 79.7 | A | 0.0002 | 0.290 | 2.04 | 2.47 | 0.75 | 1.0 | Br 75%, Ba 25% |
| 79.7 | A | 0.0002 | 1.16 | 8.15 | 7.17 | 0.75 | 3.0 | Br 84%, Ba 15% |
| 81.3 | A | 0.0009 | 0.129 | 0.944 | 0.953 | 0.69 | 0.4 | Br 98%; bends GeBr₄ groups |
| 82.5 | A | 0.0002 | 1.56 | 10.9 | 10.9 | 0.75 | 4.2 | Br 97%; bends GeBr₄ groups |
| 83.2 | A | 0.0003 | 0.0128 | 0.103 | 0.560 | 0.60 | 0.2 | Br 78%, Ba 22% |
| 83.6 | A | 0.0064 | 0.610 | 4.56 | 4.25 | 0.67 | 1.6 | Br 98%; bends GeBr₄ groups |
| 84.3 | A | 0.0012 | 1.32 | 9.28 | 9.37 | 0.74 | 3.5 | Br 97%; bends GeBr₄ groups |
| 85.6 | A | 0.0473 | 4.83 | 36.0 | 35.2 | 0.68 | 12.8 | Br 97%; bends GeBr₄ groups |
| 86.0 | A | 0.0781 | 1.97 | 17.3 | 19.7 | 0.52 | 7.1 | Br 97%; bends GeBr₄ groups |
| 86.6 | A | 0.0099 | 0.180 | 1.70 | 1.94 | 0.46 | 0.7 | Br 98%; bends GeBr₄ groups |
| 87.6 | A | 0.217 | 2.76 | 29.1 | 30.7 | 0.40 | 10.7 | Br 91%; bends GeBr₄ groups |
| 89.7 | A | 0.0697 | 1.43 | 13.2 | 12.5 | 0.48 | 4.2 | Br 79%, Ba 20% |
| 89.9 | A | 0.0002 | 0.162 | 1.15 | 1.64 | 0.74 | 0.5 | Br 66%, Ba 33% |
| 91.3 | A | 0.0029 | 0.289 | 2.16 | 3.19 | 0.67 | 1.0 | Br 82%, Ba 17% |
| 93.8 | A | 0.0237 | 7.06 | 50.5 | 45.3 | 0.72 | 13.9 | Br 98%; bends GeBr₄ groups |
| 98.9 | A | 0.452 | 2.02 | 34.5 | 34.5 | 0.21 | 9.6 | Br 70%, Ba 29% |
| 99.5 | A | 0.0126 | 0.758 | 5.88 | 5.87 | 0.63 | 1.6 | Br 76%, Ba 24% |
| 104.4 | A | 0 | 0.0208 | 0.146 | 0.552 | 0.74 | 0.1 | Br 91% |
| 105.3 | A | 0.0001 | 0.605 | 4.24 | 6.87 | 0.75 | 1.7 | Br 94% |
| 106.6 | A | 0 | 5.97 | 41.8 | 42.9 | 0.75 | 10.4 | Br 80%, Ge 18%; bends GeBr₄ groups |
| 107.1 | A | 0.0001 | 2.62 | 18.4 | 27.2 | 0.75 | 6.6 | Br 80%; bends GeBr₄ groups |
| 107.2 | A | 0.0044 | 6.78 | 47.7 | 54.2 | 0.74 | 13.1 | Br 80%; bends GeBr₄ groups |
| 108.4 | A | 0.0141 | 7.95 | 56.3 | 64.4 | 0.74 | 15.2 | Br 79%, Ge 19%; bends GeBr₄ groups |
| 108.8 | A | 0.0022 | 34.9 | 244 | 211 | 0.75 | 49.5 | Br 79%, Ge 19%; bends GeBr₄ groups |
| 109.2 | A | 0.0027 | 10.5 | 73.3 | 68.7 | 0.75 | 16.0 | Br 79%, Ge 17%; bends GeBr₄ groups |
| 109.6 | A | 0.0229 | 0.231 | 2.65 | 3.80 | 0.35 | 0.9 | Br 84%, Ge 16%; bends GeBr₄ groups |
| 109.9 | A | 0 | 0.351 | 2.46 | 12.3 | 0.75 | 2.8 | Br 83%, Ge 16%; bends GeBr₄ groups |
| 110.8 | A | 0.0580 | 1.16 | 10.7 | 9.66 | 0.48 | 2.2 | Br 82%, Ge 16%; bends GeBr₄ groups |
| 111.0 | A | 0.0003 | 1.44 | 10.1 | 9.92 | 0.75 | 2.2 | Br 81%, Ge 15%; bends GeBr₄ groups |
| 111.2 | A | 0.0003 | 2.12 | 14.8 | 8.78 | 0.75 | 2.0 | Br 82%, Ge 16%; bends GeBr₄ groups |
| 111.7 | A | 0.131 | 0.766 | 11.2 | 12.3 | 0.26 | 2.8 | Br 83%, Ge 16%; bends GeBr₄ groups |
| 112.1 | A | 0.0090 | 0.771 | 5.80 | 6.99 | 0.66 | 1.6 | Br 83%, Ge 16%; bends GeBr₄ groups |
| 112.9 | A | 0.0032 | 0.0520 | 0.507 | 2.21 | 0.44 | 0.5 | Br 77%; bends GeBr₄ groups |
| 113.1 | A | 0.0128 | 0.170 | 1.77 | 1.66 | 0.41 | 0.4 | Br 83%, Ge 17%; bends GeBr₄ groups |
| 114.0 | A | 0 | 0.0364 | 0.256 | 0.295 | 0.75 | 0.1 | Br 55%, Ba 40% |
| 117.2 | A | 0.0815 | 0.787 | 9.18 | 11.6 | 0.35 | 2.4 | Br 79%, Ge 17%; bends GeBr₄ groups |
| 118.5 | A | 0.0004 | 0.0977 | 0.702 | 2.26 | 0.72 | 0.5 | Br 80%; bends GeBr₄ groups |
| 119.0 | A | 0.0804 | 2.33 | 19.9 | 15.6 | 0.54 | 3.1 | Br 64%, Ba 26%; bends GeBr₄ groups |
| 119.2 | A | 0.0029 | 0.315 | 2.34 | 3.69 | 0.68 | 0.7 | Br 75%; bends GeBr₄ groups |
| 119.8 | A | 0.0561 | 2.30 | 18.6 | 17.6 | 0.59 | 3.5 | Br 62%, Ba 30% |
| 125.4 | A | 0.0001 | 0.0731 | 0.515 | 1.29 | 0.74 | 0.2 | Br 70%, Ba 29% |
| 126.0 | A | 0 | 0.0004 | 0.0040 | 1.17 | 0.37 | 0.2 | Br 62%, Ba 38% |
| 128.7 | A | 0.0016 | 2.56 | 18.0 | 17.9 | 0.74 | 3.1 | Br 77%, Ba 22% |
| 132.0 | A | 0 | 0.508 | 3.56 | 3.52 | 0.75 | 0.6 | Br 94% |
| 132.8 | A | 0.240 | 3.59 | 35.9 | 32.3 | 0.43 | 5.3 | Br 79%, Ba 20% |
| 133.3 | A | 0.0112 | 0.172 | 1.71 | 4.31 | 0.43 | 0.7 | Br 94% |
| 135.7 | A | 0 | 0.0046 | 0.0345 | 0.688 | 0.67 | 0.1 | Br 52%, Ba 48% |
| 138.6 | A | 0 | 0.186 | 1.31 | 1.30 | 0.75 | 0.2 | Br 63%, Ba 37% |
| 220.2 | A | 0.285 | 3.54 | 37.6 | 40.3 | 0.39 | 2.8 | Br 100%; stretches Ge–Br symmetrically |
| 220.7 | A | 24.1 | 12.7 | 1173 | 1290 | 0.03 | 90.8 | Br 100%; stretches Ge–Br symmetrically |
| 221.6 | A | 0.0067 | 3.15 | 22.3 | 33.9 | 0.73 | 2.4 | Br 100%; stretches Ge–Br symmetrically |
| 222.0 | A | 32.5 | 15.0 | 1566 | 1434 | 0.03 | 100.0 | Br 100%; stretches Ge–Br symmetrically |
| 225.5 | A | 0.171 | 0.0275 | 7.87 | 7.07 | 0.01 | 0.5 | Br 100%; stretches Ge–Br symmetrically |
| 225.7 | A | 9.20 | 1.51 | 424 | 425 | 0.01 | 28.9 | Br 100%; stretches Ge–Br symmetrically |
| 306.4 | A | 0.0279 | 0.328 | 3.55 | 15.9 | 0.38 | 0.7 | Ge 60%, Br 39%; stretches Ge–Br out of phase |
| 308.0 | A | 0.0004 | 0.634 | 4.45 | 7.48 | 0.75 | 0.3 | Ge 61%, Br 39%; stretches Ge–Br out of phase |
| 309.1 | A | 0.0738 | 37.8 | 268 | 251 | 0.73 | 10.5 | Ge 60%, Br 40%; stretches Ge–Br out of phase |
| 310.2 | A | 0.0005 | 1.26 | 8.85 | 9.90 | 0.75 | 0.4 | Ge 61%, Br 39%; stretches Ge–Br out of phase |
| 311.2 | A | 0.0002 | 4.04 | 28.3 | 53.5 | 0.75 | 2.2 | Ge 62%, Br 38%; stretches Ge–Br out of phase |
| 311.9 | A | 0.0087 | 12.7 | 89.3 | 57.2 | 0.74 | 2.4 | Ge 61%, Br 39%; stretches Ge–Br out of phase |
| 314.7 | A | 0.0021 | 0.706 | 5.03 | 7.39 | 0.73 | 0.3 | Ge 62%, Br 38%; stretches Ge–Br out of phase |
| 315.5 | A | 0.0004 | 0.102 | 0.733 | 1.56 | 0.72 | 0.1 | Ge 61%, Br 39%; stretches Ge–Br out of phase |
| 316.1 | A | 0.0161 | 1.61 | 12.0 | 16.2 | 0.67 | 0.7 | Ge 61%, Br 39%; stretches Ge–Br out of phase |
| 319.5 | A | 0.0088 | 0.186 | 1.70 | 7.70 | 0.49 | 0.3 | Ge 62%, Br 38%; stretches Ge–Br out of phase |
| 320.1 | A | 0.0203 | 0.488 | 4.33 | 3.36 | 0.51 | 0.1 | Ge 62%, Br 38%; stretches Ge–Br out of phase |
| 320.3 | A | 0 | 0.231 | 1.62 | 3.07 | 0.75 | 0.1 | Ge 62%, Br 38%; stretches Ge–Br out of phase |
| 321.3 | A | 0.0003 | 1.79 | 12.5 | 21.9 | 0.75 | 0.9 | Ge 62%, Br 38%; stretches Ge–Br out of phase |
| 321.7 | A | 0.0001 | 0.0389 | 0.275 | 0.478 | 0.74 | 0.0 | Ge 62%, Br 38%; stretches Ge–Br out of phase |
| 326.7 | A | 0.0028 | 0.736 | 5.28 | 7.11 | 0.72 | 0.3 | Ge 62%, Br 38%; stretches Ge–Br out of phase |
| 328.2 | A | 0 | 0.652 | 4.57 | 6.20 | 0.75 | 0.2 | Ge 62%, Br 38%; stretches Ge–Br out of phase |
| 329.8 | A | 0.871 | 16.5 | 155 | 157 | 0.47 | 6.0 | Ge 63%, Br 37%; stretches Ge–Br out of phase |
| 332.9 | A | 2.32 | 33.2 | 337 | 302 | 0.42 | 11.3 | Ge 63%, Br 37%; stretches Ge–Br out of phase |

The Raman tensors are static ones, which hold for a laser well below the crystal's electronic transitions. On its k-mesh, r²SCAN+rVV10 gives 2.65 eV for both the gap and the smallest direct gap. The r²SCAN run for the field gives a gap of 2.67 eV on its own mesh. The laser's 2.33 eV is 0.32 eV below the smallest calculated gap, where the approach to resonance can already strengthen some lines more than others.

These gaps are only a guide to where absorption starts, since semilocal functionals tend to make gaps too small, a k-mesh can miss the band edges, and excitons are left out. The modes' frequencies and symmetries don't depend on the laser, but the strengths are those of scattering far from resonance, and a spectrum measured with this laser may have different ones.

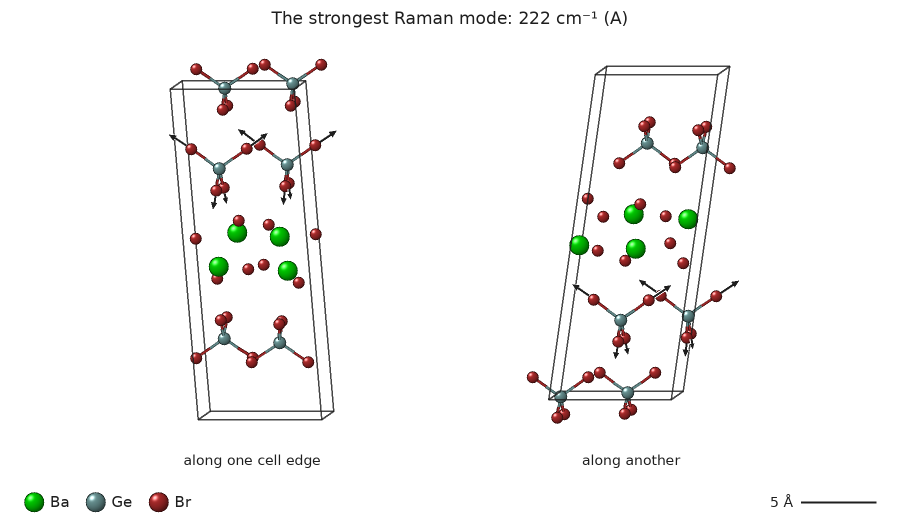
The strongest Raman mode of polymorph S1 of Ba2Ge3Br16, at 222 cm⁻¹ (A). Its kinetic energy and motion: Br 100%; stretches Ge–Br symmetrically. The arrows give the atoms' displacements, much enlarged and seen along two edges of the cell. Those under 15% of the largest are left out.

With each line a Lorentzian of 6 cm⁻¹, an assumed width, the spectrum's peaks are as follows, in % of the tallest.

| cm⁻¹ | Height |
| --- | --- |
| 18 | 22.0 |
| 26 | 21.1 |
| 31 | 23.9 |
| 54 | 36.3 |
| 66 | 14.6 |
| 69 | 14.3 |
| 86 | 23.0 |
| 94 | 16.0 |
| 108 | 59.8 |
| 132 | 5.8 |
| 222 | 100.0 |
| 310 | 7.8 |
| 320 | 2.2 |
| 332 | 7.6 |

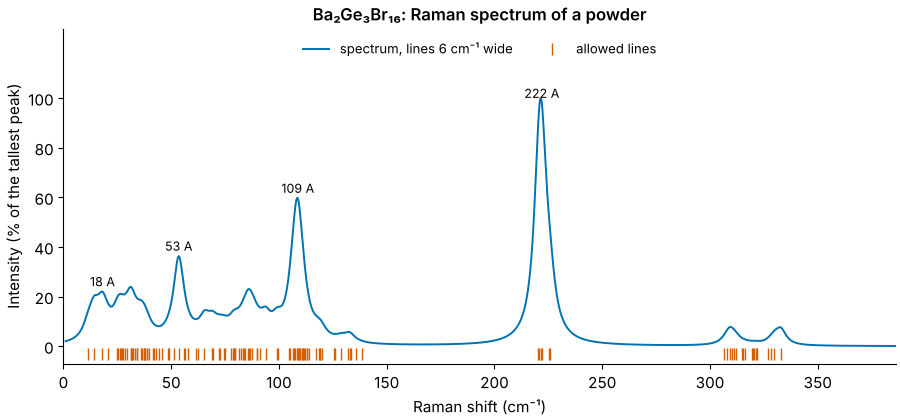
The Stokes Raman spectrum of a powder of polymorph S1 of Ba2Ge3Br16, for a laser at 532 nm and 300 K, with resonance left out, with an assumed width of 6 cm⁻¹. The ticks mark every real line that symmetry allows.

## Error bars

The program's estimate of 0.311 Å² is 1% of the largest slope, 24.3 Å². An area goes as a slope's square, so the strongest lines' areas are within about 3%, and weak lines' less well.

The error bars are numerical, and rounded up. They leave out the functional's own error, which is usually the larger, and all effects of temperature.

```
Our DFT code, r²SCAN, the Raman tensors by third-order perturbation theory: 42 atoms (P1 at rest), 3×3×1 k-points, 500 eV, 17 s on one NVIDIA H100 GPU
```

## Limits

The polarisability is the static one. Widths are assumed, and overtones and longitudinal lines are left out.
